# Isotope shifts of the vibrations: Ca3Sc2P4O16, polymorph F1

The nominal charges in Ca3Sc2P4O16 are Ca +2, Sc +3, P +5 and O -2.

The state of this polymorph that was run is F1-1.

The modes are from r²SCAN+rVV10, in our DFT code.

Changing an isotope changes the masses and leaves the force constants alone, so the shifts show which atoms each line belongs to. The dynamical matrix was built again from the force constants that were calculated for the vibrations at Γ, with each of the elements below in turn given another mass, and modes were paired by the overlap of their eigenvectors. A star marks a pair whose squared overlap is under 0.7, where the new mass mixes neighbouring modes and the shift means little. The masses are physical constants.

| Element | Usual mass (amu) | Substituted mass (amu) |
| --- | --- | --- |
| O | 15.999 | 17.999 |
| Ca | 40.078 | 43.955 |

| cm⁻¹ | Symmetry | O's share (%), and shift with ¹⁸O (cm⁻¹) | Ca's share (%), and shift with ⁴⁴Ca (cm⁻¹) |
| --- | --- | --- | --- |
| 52.0 | A | 63, -1.95 | 19, -0.47 |
| 76.4 | A | 44, -2.02 | 26, -0.99 |
| 80.1 | A | 44, -2.12 | 29, -1.13 |
| 86.6 | A | 49, -2.53 | 20, -0.81 |
| 93.3 | A | 47, -2.62 | 14, -0.68 |
| 96.1 | A | 55, -3.27 | 16, -0.76 |
| 102.9 | A | 67, -3.99 | 17, -0.81 |
| 106.5 | A | 73, -4.61 | 6, -0.34 |
| 112.1 | A | 48, -3.32 | 22, -1.15 |
| 114.7 | A | 61, -4.11 | 16, -0.93 |
| 121.0 | A | 53, -3.85 | 26, -1.55 |
| 124.0 | A | 66, -5.02 | 18, -1.35 |
| 128.5 | A | 55, -4.09 | 29, -1.60 |
| 131.7 | A | 57, -4.49 | 21, -1.33 |
| 136.1 | A | 41, -3.37 | 40, -2.51 |
| 140.7 | A | 61, -5.16 | 18, -1.68* |
| 142.4 | A | 47, -4.05 | 36, -2.06* |
| 146.8 | A | 51, -4.46 | 24, -1.68 |
| 157.2 | A | 45, -5.04 | 41, -3.20 |
| 160.1 | A | 57, -5.54 | 19, -1.67 |
| 161.5 | A | 56, -5.06 | 28, -1.94 |
| 165.2 | A | 60, -5.98 | 28, -2.37 |
| 166.8 | A | 63, -5.94 | 19, -1.52 |
| 169.1 | A | 64, -6.29 | 21, -1.57 |
| 175.3 | A | 59, -6.07* | 25, -2.09 |
| 176.4 | A | 66, -7.38* | 24, -2.23 |
| 181.3 | A | 59, -6.04 | 26, -2.10 |
| 185.1 | A | 52, -5.07* | 31, -3.34* |
| 185.3 | A | 59, -7.28* | 28, -1.58* |
| 189.8 | A | 57, -6.13 | 21, -1.84 |
| 195.1 | A | 66, -8.42* | 20, -1.84 |
| 196.9 | A | 73, -7.59* | 14, -1.12 |
| 198.4 | A | 52, -6.16 | 32, -2.91 |
| 202.6 | A | 64, -7.49 | 16, -1.46 |
| 204.8 | A | 65, -7.90 | 16, -1.54 |
| 208.2 | A | 63, -7.41 | 19, -1.86 |
| 212.4 | A | 47, -6.07 | 33, -3.10 |
| 216.3 | A | 61, -7.98 | 18, -1.88 |
| 218.7 | A | 55, -6.73 | 18, -2.38* |
| 218.9 | A | 60, -7.60 | 19, -1.37* |
| 223.3 | A | 62, -8.17 | 23, -2.31 |
| 228.4 | A | 53, -7.47 | 26, -2.89 |
| 231.5 | A | 61, -8.17 | 28, -3.23 |
| 234.3 | A | 56, -7.61 | 22, -2.60 |
| 238.2 | A | 59, -8.60 | 25, -2.83 |
| 241.8 | A | 54, -7.58 | 31, -3.21 |
| 246.1 | A | 55, -7.80 | 24, -2.79 |
| 247.9 | A | 54, -7.71 | 20, -2.08 |
| 254.8 | A | 54, -7.96 | 29, -3.49 |
| 258.0 | A | 54, -8.53* | 29, -3.34 |
| 258.7 | A | 51, -7.26* | 27, -2.81 |
| 262.9 | A | 52, -8.70* | 30, -4.04 |
| 264.7 | A | 58, -8.44* | 15, -1.67* |
| 267.0 | A | 55, -7.45 | 25, -2.95* |
| 268.8 | A | 46, -6.93 | 30, -3.14 |
| 273.8 | A | 50, -7.72 | 29, -3.42 |
| 279.5 | A | 48, -8.03 | 37, -4.60 |
| 283.5 | A | 55, -9.23 | 13, -1.69 |
| 286.4 | A | 55, -8.56 | 21, -2.71 |
| 290.0 | A | 48, -8.17 | 32, -4.22 |
| 292.2 | A | 51, -7.03 | 28, -3.23 |
| 297.3 | A | 46, -8.07 | 36, -4.53 |
| 305.9 | A | 51, -8.65 | 20, -2.62 |
| 310.0 | A | 56, -10.01 | 21, -2.95 |
| 315.0 | A | 53, -9.57 | 7, -0.91 |
| 324.1 | A | 44, -8.29 | 24, -3.65 |
| 326.5 | A | 43, -8.18 | 9, -1.21* |
| 333.1 | A | 33, -6.77 | 44, -6.44* |
| 338.2 | A | 46, -8.90 | 14, -1.65 |
| 340.0 | A | 50, -9.10 | 11, -1.18 |
| 347.6 | A | 47, -9.63 | 7, -0.90 |
| 367.0 | A | 49, -10.38 | 7, -1.00 |
| 381.4 | A | 56, -12.85 | 7, -1.26 |
| 385.0 | A | 56, -14.93* | 7, -1.15 |
| 389.5 | A | 66, -14.92 | 7, -1.08 |
| 396.6 | A | 89, -19.23* | 3, -0.39 |
| 400.7 | A | 96, -21.09 | 1, -0.12 |
| 409.7 | A | 89, -20.48 | 3, -0.51 |
| 414.6 | A | 88, -20.61 | 3, -0.49 |
| 424.7 | A | 94, -22.82 | 0, -0.09 |
| 437.2 | A | 83, -20.97 | 3, -0.73 |
| 440.0 | A | 76, -19.92* | 7, -1.29 |
| 443.6 | A | 89, -21.11* | 3, -0.60 |
| 457.2 | A | 89, -23.29* | 2, -0.45 |
| 459.4 | A | 96, -25.21 | 1, -0.12 |
| 463.6 | A | 92, -24.54 | 1, -0.28 |
| 470.3 | A | 92, -24.89 | 1, -0.16 |
| 470.8 | A | 89, -23.37* | 1, -0.27 |
| 476.8 | A | 87, -21.73* | 2, -0.45 |
| 478.3 | A | 91, -25.47* | 1, -0.30 |
| 489.8 | A | 88, -23.87 | 4, -0.73 |
| 528.1 | A | 72, -22.07 | 0, -0.09 |
| 538.2 | A | 72, -22.48 | 1, -0.24 |
| 545.5 | A | 68, -21.68 | 1, -0.16 |
| 546.2 | A | 70, -23.05* | 1, -0.19 |
| 548.3 | A | 74, -22.54* | 1, -0.17 |
| 550.2 | A | 70, -22.30 | 0, -0.11 |
| 556.7 | A | 71, -22.74 | 1, -0.33 |
| 558.2 | A | 71, -23.10 | 0, -0.10 |
| 565.9 | A | 73, -24.14 | 1, -0.17 |
| 574.4 | A | 70, -23.73 | 1, -0.16 |
| 575.3 | A | 70, -23.33 | 0, -0.11 |
| 582.9 | A | 75, -25.66 | 1, -0.15 |
| 586.1 | A | 72, -24.35 | 1, -0.13 |
| 588.6 | A | 67, -22.35 | 1, -0.19 |
| 603.4 | A | 70, -24.53 | 1, -0.15 |
| 606.4 | A | 72, -25.43 | 1, -0.16 |
| 610.9 | A | 73, -25.70 | 1, -0.27 |
| 615.6 | A | 70, -25.06 | 1, -0.17 |
| 622.8 | A | 73, -26.19 | 1, -0.28 |
| 625.9 | A | 74, -26.83 | 1, -0.27 |
| 627.8 | A | 74, -26.78 | 1, -0.20 |
| 644.8 | A | 75, -28.08 | 0, -0.13 |
| 653.9 | A | 77, -29.15 | 1, -0.29 |
| 660.4 | A | 74, -28.25 | 1, -0.25 |
| 919.8 | A | 75, -40.70 | 0, -0.03 |
| 931.8 | A | 68, -37.26 | 0, -0.02 |
| 959.0 | A | 77, -45.53 | 0, -0.05 |
| 966.4 | A | 98, -54.49 | 0, -0.08 |
| 980.7 | A | 82, -47.82* | 0, -0.04 |
| 984.1 | A | 80, -38.85* | 0, -0.03 |
| 986.1 | A | 84, -52.69 | 0, -0.06 |
| 991.2 | A | 89, -55.71* | 0, -0.08 |
| 991.6 | A | 77, -36.17* | 0, -0.03 |
| 995.7 | A | 74, -36.36 | 0, -0.05 |
| 998.7 | A | 91, -55.67* | 0, -0.10 |
| 1006.3 | A | 65, -34.48* | 0, -0.02 |
| 1007.8 | A | 66, -37.57* | 0, -0.03 |
| 1013.2 | A | 74, -49.75* | 0, -0.04 |
| 1018.5 | A | 63, -34.31* | 0, -0.03 |
| 1021.4 | A | 74, -38.76* | 0, -0.05 |
| 1023.7 | A | 68, -34.87 | 0, -0.03 |
| 1026.1 | A | 61, -34.57 | 0, -0.04 |
| 1034.9 | A | 61, -35.08 | 0, -0.03 |
| 1045.4 | A | 59, -34.60 | 0, -0.04 |
| 1048.8 | A | 60, -34.74 | 0, -0.02 |
| 1057.7 | A | 59, -35.23 | 0, -0.04 |
| 1060.4 | A | 60, -35.42 | 0, -0.04 |
| 1065.6 | A | 65, -37.59 | 0, -0.04 |
| 1079.4 | A | 62, -37.11 | 0, -0.03 |
| 1091.1 | A | 58, -35.40 | 0, -0.07 |
| 1100.2 | A | 58, -35.68 | 0, -0.03 |
| 1122.7 | A | 59, -36.85 | 0, -0.08 |
| 1128.1 | A | 60, -37.79 | 0, -0.09 |
| 1143.2 | A | 61, -39.24 | 0, -0.07 |
| 1154.4 | A | 59, -38.30 | 0, -0.13 |
| 1169.4 | A | 60, -39.15 | 0, -0.12 |

For a small change of mass, or a mode that the element dominates, and unless the mode mixes with a near one of its own symmetry, a shift is close to ω[√(1 − s(1 − m/m′)) − 1], where m and m′ are the two masses and s is the element's share of the kinetic energy. That is exact for a diatomic molecule, and for any mode to first order in the change of mass. For the mode at 966 cm⁻¹ (A) with ¹⁸O that is 966.4 × [√(1 − 0.978 × 0.1111) − 1] = -54.00 cm⁻¹, against -54.49 from the whole matrix. The shifts are harmonic, and leave out the change of volume and the disorder of a mixture of isotopes.

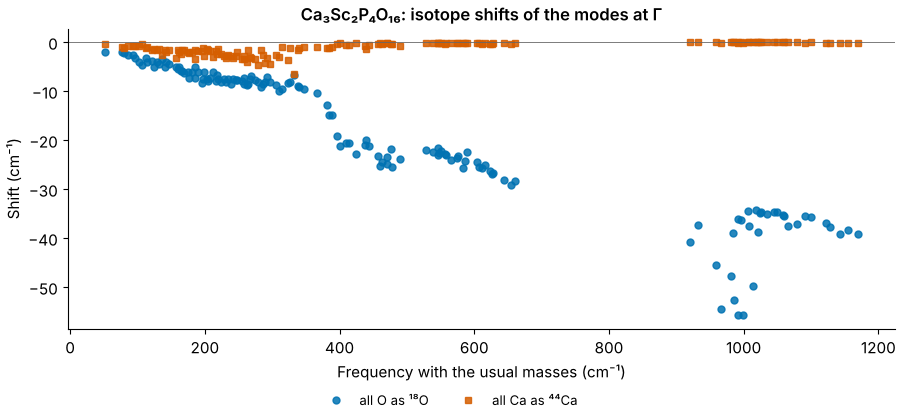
How far each real mode at Γ of polymorph F1 of Ca3Sc2P4O16 moves when all atoms of one element are given another isotope's mass.
